# Powder patterns and thermal motion: Lu9Nb2Tl, polymorph S87

DFT here is VASP in r²SCAN+rVV10.

Lu9Nb2Tl is treated as an alloy, with no charges.

The phonons here are calculated in the learned interatomic potential that was used for the structure search.

A powder pattern is how a laboratory would recognise the phase. The lines' places follow from the cell by Bragg's law, λ = 2d sin θ, and their strengths from the structure factor F = Σ f·exp(−2π² g·U·g)·exp(2πi g·r), summed over the atoms. Here g is the reciprocal vector of length 1/d, r an atom's place, U its tensor of mean square displacements, and f its scattering strength. For X-rays f starts at the atomic number and falls with sin θ/λ, and for neutrons it's a fixed length, which doesn't grow with the atomic number. Both come from standard tables for neutral, natural atoms. The wavelength is set to λ = 1.5406 Å (copper Kα₁) throughout.

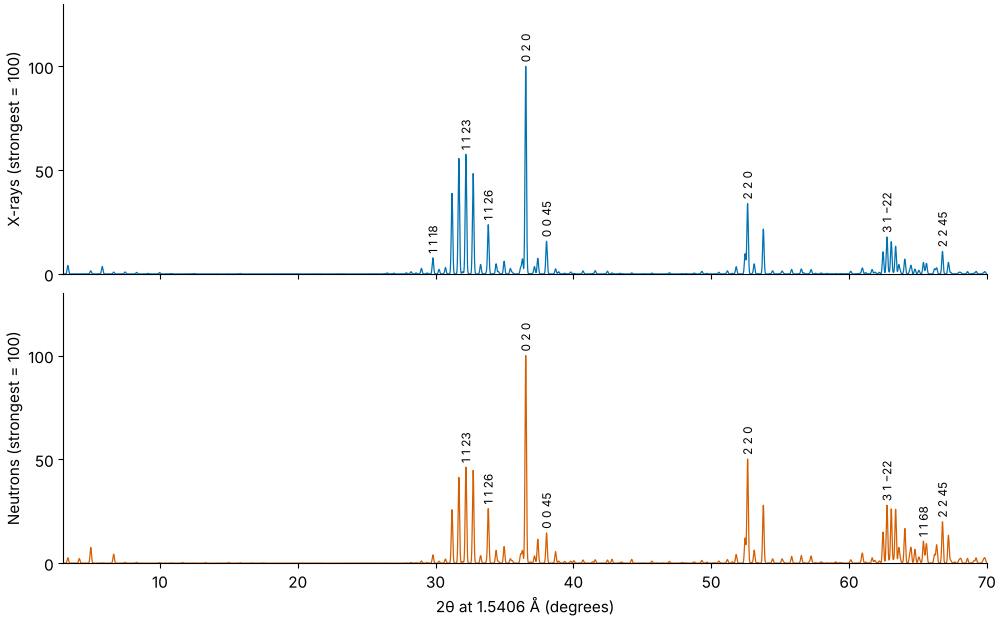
The calculated powder pattern of S87, for X-rays (top) and neutrons (bottom). Lines are given a full width of 0.12°, and some strong peaks are labelled, in the conventional cell of S87, by the reflection that adds the most at their top.

## Polymorph S87

The static cell, unrelaxed in DFT and in Cm, has a = 4.900, b = 4.900 and c = 105.889 Å, with α = 90.0°, β = 90.0° and γ = 90.0°. The thermal strain comes from the learned potential's phonons in twelve strained cells. To first order it is the elastic compliance times Σ E·γ/V, where E is a mode's energy with its zero-point part, γ its Grüneisen tensor and V the volume. At 300 K that gives 0.27%, 0.27% and 0.41% along a, b and c. The cell then has a = 4.914, b = 4.914 and c = 106.327 Å, with α = 90.0°, β = 90.0° and γ = 90.0°, which is 1.0% larger in volume. The fractional coordinates are left as the static cell's.

### Thermal motion

An atom of mass m has U = Σ E·e·e*/(m·ω²), averaged over the mesh's wave vectors and summed over the branches, where E is a mode's energy with its zero-point part and e the atom's part of its eigenvector. These come from the learned potential's harmonic phonons, on a mesh of 22×22×2. A finite mesh misses a little of the longest waves' motion. At 300 K the distinct sites have the following, in Å², with B = 8π²U for the mean.

| Element and Wyckoff letter | x | y | z | Least U | Middle | Greatest | Mean U | B |
| --- | --- | --- | --- | --- | --- | --- | --- | --- |
| Nb a | 0.1990 | 0.0000 | 0.8695 | 0.0062 | 0.0062 | 0.0074 | 0.0066 | 0.52 |
| Nb a | 0.6989 | 0.0000 | 0.8574 | 0.0059 | 0.0059 | 0.0079 | 0.0066 | 0.52 |
| Nb a | 0.6930 | 0.0000 | 0.4774 | 0.0063 | 0.0063 | 0.0077 | 0.0068 | 0.54 |
| Nb a | 0.6936 | 0.0000 | 0.3284 | 0.0088 | 0.0093 | 0.0093 | 0.0091 | 0.72 |
| Nb a | 0.1931 | 0.0000 | 0.3705 | 0.0088 | 0.0101 | 0.0101 | 0.0097 | 0.76 |
| Nb a | 0.6932 | 0.0000 | 0.3573 | 0.0064 | 0.0065 | 0.0070 | 0.0066 | 0.52 |
| Nb a | 0.1934 | 0.0000 | 0.3416 | 0.0063 | 0.0063 | 0.0068 | 0.0064 | 0.51 |
| Nb a | 0.1931 | 0.0000 | 0.4894 | 0.0063 | 0.0063 | 0.0077 | 0.0068 | 0.54 |
| Lu a | 0.1993 | 0.0000 | 0.9575 | 0.0083 | 0.0083 | 0.0103 | 0.0090 | 0.71 |
| Lu a | 0.6991 | 0.0000 | 0.8883 | 0.0079 | 0.0080 | 0.0080 | 0.0080 | 0.63 |
| Lu a | 0.1962 | 0.0000 | 0.6694 | 0.0084 | 0.0085 | 0.0085 | 0.0085 | 0.67 |
| Lu a | 0.1985 | 0.0000 | 0.8002 | 0.0083 | 0.0083 | 0.0100 | 0.0088 | 0.70 |
| Lu a | 0.6993 | 0.0000 | 0.9347 | 0.0081 | 0.0081 | 0.0082 | 0.0082 | 0.64 |
| Lu a | 0.1988 | 0.0000 | 0.8390 | 0.0070 | 0.0070 | 0.0076 | 0.0072 | 0.57 |
| Lu a | 0.6982 | 0.0000 | 0.7772 | 0.0083 | 0.0083 | 0.0084 | 0.0083 | 0.66 |
| Lu a | 0.1993 | 0.0000 | 0.9122 | 0.0089 | 0.0089 | 0.0092 | 0.0090 | 0.71 |
| Lu a | 0.1977 | 0.0000 | 0.7542 | 0.0083 | 0.0083 | 0.0084 | 0.0083 | 0.66 |
| Lu a | 0.6966 | 0.0000 | 0.6922 | 0.0084 | 0.0084 | 0.0102 | 0.0090 | 0.71 |
| Lu a | 0.6945 | 0.0000 | 0.6004 | 0.0091 | 0.0092 | 0.0092 | 0.0092 | 0.72 |
| Lu a | 0.1934 | 0.0000 | 0.5319 | 0.0090 | 0.0090 | 0.0091 | 0.0090 | 0.71 |
| Lu a | 0.6973 | 0.0000 | 0.7313 | 0.0084 | 0.0084 | 0.0101 | 0.0089 | 0.71 |
| Lu a | 0.6955 | 0.0000 | 0.6464 | 0.0090 | 0.0090 | 0.0093 | 0.0091 | 0.72 |
| Lu a | 0.1941 | 0.0000 | 0.5775 | 0.0092 | 0.0092 | 0.0094 | 0.0092 | 0.73 |
| Lu a | 0.6932 | 0.0000 | 0.5081 | 0.0080 | 0.0080 | 0.0080 | 0.0080 | 0.63 |
| Lu a | 0.1950 | 0.0000 | 0.6234 | 0.0092 | 0.0092 | 0.0092 | 0.0092 | 0.72 |
| Lu a | 0.6937 | 0.0000 | 0.5545 | 0.0089 | 0.0089 | 0.0090 | 0.0089 | 0.70 |
| Lu a | 0.1930 | 0.0000 | 0.4127 | 0.0088 | 0.0088 | 0.0093 | 0.0090 | 0.71 |
| Lu a | 0.6931 | 0.0000 | 0.3889 | 0.0082 | 0.0082 | 0.0085 | 0.0083 | 0.66 |
| Lu a | 0.6964 | 0.0000 | 0.1568 | 0.0092 | 0.0092 | 0.0092 | 0.0092 | 0.73 |
| Lu a | 0.1930 | 0.0000 | 0.4586 | 0.0079 | 0.0080 | 0.0080 | 0.0080 | 0.63 |
| Lu a | 0.1948 | 0.0000 | 0.2256 | 0.0090 | 0.0090 | 0.0093 | 0.0091 | 0.72 |
| Lu a | 0.1937 | 0.0000 | 0.3102 | 0.0072 | 0.0072 | 0.0083 | 0.0076 | 0.60 |
| Lu a | 0.6930 | 0.0000 | 0.4348 | 0.0087 | 0.0087 | 0.0089 | 0.0088 | 0.69 |
| Lu a | 0.1941 | 0.0000 | 0.2714 | 0.0084 | 0.0084 | 0.0101 | 0.0090 | 0.71 |
| Lu a | 0.1959 | 0.0000 | 0.1797 | 0.0092 | 0.0092 | 0.0092 | 0.0092 | 0.73 |
| Lu a | 0.1978 | 0.0000 | 0.0881 | 0.0092 | 0.0092 | 0.0092 | 0.0092 | 0.73 |
| Lu a | 0.6990 | 0.0000 | 0.0193 | 0.0084 | 0.0085 | 0.0085 | 0.0085 | 0.67 |
| Lu a | 0.6944 | 0.0000 | 0.2486 | 0.0084 | 0.0085 | 0.0085 | 0.0085 | 0.67 |
| Lu a | 0.1969 | 0.0000 | 0.1339 | 0.0092 | 0.0092 | 0.0092 | 0.0092 | 0.73 |
| Lu a | 0.6982 | 0.0000 | 0.0652 | 0.0092 | 0.0092 | 0.0092 | 0.0092 | 0.73 |
| Lu a | 0.1992 | 0.0000 | 0.9966 | 0.0084 | 0.0084 | 0.0102 | 0.0090 | 0.71 |
| Lu a | 0.6954 | 0.0000 | 0.2026 | 0.0092 | 0.0092 | 0.0092 | 0.0092 | 0.73 |
| Lu a | 0.6974 | 0.0000 | 0.1110 | 0.0092 | 0.0092 | 0.0092 | 0.0092 | 0.73 |
| Lu a | 0.1986 | 0.0000 | 0.0423 | 0.0091 | 0.0091 | 0.0093 | 0.0091 | 0.72 |
| Tl a | 0.6987 | 0.0000 | 0.8196 | 0.0100 | 0.0102 | 0.0102 | 0.0101 | 0.80 |
| Tl a | 0.6993 | 0.0000 | 0.9770 | 0.0098 | 0.0109 | 0.0109 | 0.0105 | 0.83 |
| Tl a | 0.1970 | 0.0000 | 0.7118 | 0.0098 | 0.0109 | 0.0109 | 0.0105 | 0.83 |
| Tl a | 0.6939 | 0.0000 | 0.2909 | 0.0103 | 0.0104 | 0.0104 | 0.0104 | 0.82 |

| T (K) | Mean U of Nb | Mean U of Lu | Mean U of Tl |
| --- | --- | --- | --- |
| 0 | 0.0015 | 0.0013 | 0.0013 |
| 100 | 0.0028 | 0.0031 | 0.0036 |
| 200 | 0.0050 | 0.0059 | 0.0070 |
| 300 | 0.0073 | 0.0088 | 0.0104 |
| 400 | 0.0097 | 0.0116 | 0.0138 |
| 600 | 0.0144 | 0.0174 | 0.0207 |
| 900 | 0.0216 | 0.0260 | 0.0310 |

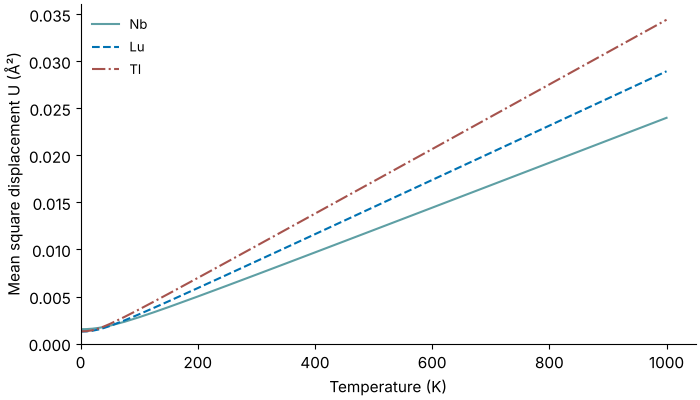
The harmonic mean square displacement along one direction in S87, averaged over directions and over each element's atoms. What remains at 0 K is zero-point motion.

### The strongest X-ray line, worked through

For 0 2 0, d = 2.4568 Å, so 2θ = 36.54° and sin θ/λ = 0.2035 per Å. Each element's sum is over its atoms in the calculated cell of 48, and holds their phases and thermal factors.

| Element | f (electrons) | Sum, real part | Imaginary part |
| --- | --- | --- | --- |
| Nb | 32.11 | 7.816 | 0.000 |
| Lu | 59.85 | 35.001 | 0.000 |
| Tl | 68.49 | 3.864 | 0.000 |

Adding f times each sum gives |F| = 2610.3 electrons. The line's strength is |F|² times the number of equivalent reflections, 2, times the Lorentz and polarisation factor (1 + cos²2θ)/(sin²θ·cos θ) = 17.6. Neutrons have the same form without the factor 1 + cos²2θ.

### Lines

From 2θ = 3.1° to 70°, 188 distinct reflections reach 1% of the strongest for X-rays or for neutrons. These are the 150 strongest. Reflections that overlap are listed apart.

| h k l | d (Å) | 2θ (°) | Equivalents | X-ray F (electrons) | X-ray strength (strongest = 100) | Neutron F (fm) | Neutron strength (strongest = 100) |
| --- | --- | --- | --- | --- | --- | --- | --- |
| 0 0 4 | 26.5817 | 3.32 | 2 | 64.1 | 8.1 | 7.4 | 5.2 |
| 0 0 5 | 21.2653 | 4.15 | 2 | 7.3 | 0.1 | 8.5 | 4.4 |
| 0 0 6 | 17.7211 | 4.98 | 2 | 58.7 | 3.0 | 18.9 | 15.2 |
| 0 0 7 | 15.1895 | 5.81 | 2 | 105.6 | 7.2 | 3.2 | 0.3 |
| 0 0 8 | 13.2908 | 6.65 | 2 | 59.6 | 1.8 | 19.1 | 8.7 |
| 0 0 9 | 11.8141 | 7.48 | 2 | 70.3 | 1.9 | 6.4 | 0.8 |
| 0 0 10 | 10.6327 | 8.31 | 2 | 68.6 | 1.5 | 7.4 | 0.8 |
| 1 1 −16 | 3.0791 | 28.98 | 4 | 237.5 | 2.7 | 20.3 | 1.1 |
| 1 1 16 | 3.0790 | 28.98 | 4 | 233.2 | 2.6 | 19.9 | 1.0 |
| 1 1 −18 | 2.9949 | 29.81 | 4 | 411.3 | 7.7 | 40.0 | 4.0 |
| 1 1 18 | 2.9948 | 29.81 | 4 | 413.1 | 7.8 | 40.1 | 4.0 |
| 1 1 −19 | 2.9518 | 30.25 | 4 | 219.6 | 2.1 | 19.2 | 0.9 |
| 1 1 19 | 2.9518 | 30.25 | 4 | 212.1 | 2.0 | 18.6 | 0.8 |
| 1 1 −20 | 2.9085 | 30.72 | 4 | 263.5 | 3.0 | 28.5 | 1.9 |
| 1 1 20 | 2.9084 | 30.72 | 4 | 274.1 | 3.2 | 29.4 | 2.0 |
| 1 1 −21 | 2.8648 | 31.20 | 4 | 974.4 | 39.3 | 106.7 | 26.2 |
| 1 1 21 | 2.8648 | 31.20 | 4 | 962.7 | 38.4 | 105.4 | 25.6 |
| 1 1 −22 | 2.8211 | 31.69 | 4 | 1182.1 | 55.9 | 136.7 | 41.7 |
| 1 1 22 | 2.8211 | 31.69 | 4 | 1177.6 | 55.5 | 136.0 | 41.3 |
| 0 0 38 | 2.7981 | 31.96 | 2 | 330.8 | 2.2 | 37.1 | 1.5 |
| 1 1 −23 | 2.7775 | 32.20 | 4 | 1209.0 | 56.5 | 144.9 | 45.5 |
| 1 1 23 | 2.7775 | 32.20 | 4 | 1235.4 | 59.0 | 148.2 | 47.6 |
| 1 1 −24 | 2.7340 | 32.73 | 4 | 1143.4 | 48.8 | 146.8 | 45.3 |
| 1 1 24 | 2.7340 | 32.73 | 4 | 1134.1 | 48.0 | 145.7 | 44.6 |
| 1 1 −25 | 2.6908 | 33.27 | 4 | 371.6 | 5.0 | 44.5 | 4.0 |
| 1 1 25 | 2.6907 | 33.27 | 4 | 338.2 | 4.1 | 39.8 | 3.2 |
| 1 1 −26 | 2.6479 | 33.83 | 4 | 821.6 | 23.5 | 114.9 | 26.1 |
| 1 1 26 | 2.6478 | 33.83 | 4 | 830.7 | 24.0 | 116.1 | 26.6 |
| 1 1 −27 | 2.6054 | 34.39 | 4 | 388.7 | 5.1 | 57.9 | 6.4 |
| 1 1 27 | 2.6054 | 34.39 | 4 | 375.1 | 4.7 | 55.9 | 6.0 |
| 0 0 41 | 2.5933 | 34.56 | 2 | 376.2 | 2.3 | 43.7 | 1.8 |
| 1 1 −28 | 2.5634 | 34.97 | 4 | 434.5 | 6.1 | 65.4 | 7.9 |
| 1 1 28 | 2.5634 | 34.98 | 4 | 438.9 | 6.2 | 66.2 | 8.1 |
| 0 0 42 | 2.5316 | 35.43 | 2 | 580.9 | 5.3 | 68.6 | 4.3 |
| 1 1 −30 | 2.4811 | 36.17 | 4 | 312.7 | 2.9 | 49.0 | 4.2 |
| 1 1 30 | 2.4811 | 36.17 | 4 | 317.2 | 3.0 | 49.6 | 4.3 |
| 0 0 43 | 2.4727 | 36.30 | 2 | 979.6 | 14.3 | 117.4 | 12.0 |
| 0 2 0 | 2.4568 | 36.54 | 2 | 2610.3 | 100.0 | 341.4 | 99.9 |
| 2 0 0 | 2.4568 | 36.54 | 2 | 2609.2 | 99.9 | 341.2 | 99.8 |
| 0 0 44 | 2.4165 | 37.18 | 2 | 701.0 | 6.9 | 84.2 | 5.9 |
| 1 1 −32 | 2.4014 | 37.42 | 4 | 516.0 | 7.4 | 83.7 | 11.5 |
| 1 1 32 | 2.4014 | 37.42 | 4 | 518.5 | 7.5 | 84.0 | 11.6 |
| 0 0 45 | 2.3628 | 38.05 | 2 | 1506.2 | 30.5 | 184.1 | 27.0 |
| 1 1 −34 | 2.3244 | 38.71 | 4 | 303.4 | 2.4 | 59.9 | 5.5 |
| 1 1 34 | 2.3244 | 38.71 | 4 | 305.5 | 2.4 | 60.3 | 5.6 |
| 0 0 46 | 2.3114 | 38.93 | 2 | 404.9 | 2.1 | 50.5 | 2.0 |
| 0 0 47 | 2.2623 | 39.81 | 2 | 394.6 | 1.9 | 50.2 | 1.8 |
| 0 0 48 | 2.2151 | 40.70 | 2 | 497.7 | 2.9 | 64.7 | 3.0 |
| 0 0 49 | 2.1699 | 41.59 | 2 | 529.5 | 3.1 | 69.3 | 3.3 |
| 0 0 50 | 2.1265 | 42.47 | 2 | 499.0 | 2.6 | 67.4 | 3.0 |
| 1 1 −40 | 2.1112 | 42.80 | 4 | 148.4 | 0.5 | 37.9 | 1.9 |
| 1 1 40 | 2.1112 | 42.80 | 4 | 149.4 | 0.5 | 37.9 | 1.9 |
| 1 1 −42 | 2.0461 | 44.23 | 4 | 153.2 | 0.5 | 38.2 | 1.8 |
| 1 1 42 | 2.0461 | 44.23 | 4 | 152.2 | 0.4 | 38.0 | 1.8 |
| 0 0 55 | 1.9332 | 46.96 | 2 | 373.1 | 1.2 | 54.4 | 1.6 |
| 0 2 41 | 1.7835 | 51.18 | 4 | 330.6 | 1.5 | 42.6 | 1.7 |
| 2 0 −42 | 1.7631 | 51.81 | 2 | 519.3 | 1.8 | 67.9 | 2.1 |
| 0 2 42 | 1.7631 | 51.81 | 4 | 510.8 | 3.5 | 66.8 | 4.2 |
| 2 0 42 | 1.7631 | 51.81 | 2 | 502.3 | 1.7 | 65.7 | 2.0 |
| 2 0 −43 | 1.7428 | 52.46 | 2 | 867.3 | 4.9 | 114.9 | 6.0 |
| 0 2 43 | 1.7428 | 52.46 | 4 | 860.1 | 9.6 | 114.0 | 11.9 |
| 2 0 43 | 1.7428 | 52.46 | 2 | 853.0 | 4.7 | 113.0 | 5.8 |
| 2 2 0 | 1.7372 | 52.64 | 4 | 2288.1 | 67.7 | 331.8 | 100.0 |
| 2 0 −44 | 1.7228 | 53.12 | 2 | 606.0 | 2.3 | 80.3 | 2.9 |
| 0 2 44 | 1.7228 | 53.12 | 4 | 617.0 | 4.8 | 81.9 | 6.0 |
| 2 0 44 | 1.7228 | 53.12 | 2 | 627.7 | 2.5 | 83.3 | 3.1 |
| 2 0 −45 | 1.7030 | 53.78 | 2 | 1321.4 | 10.7 | 178.2 | 13.9 |
| 0 2 45 | 1.7030 | 53.78 | 4 | 1325.6 | 21.6 | 178.7 | 28.0 |
| 2 0 45 | 1.7030 | 53.78 | 2 | 1329.3 | 10.9 | 179.1 | 14.1 |
| 0 2 46 | 1.6835 | 54.46 | 4 | 356.8 | 1.5 | 49.1 | 2.1 |
| 0 2 47 | 1.6642 | 55.14 | 4 | 347.7 | 1.4 | 48.7 | 2.0 |
| 2 0 −48 | 1.6452 | 55.84 | 2 | 450.9 | 1.1 | 64.5 | 1.7 |
| 0 2 48 | 1.6452 | 55.84 | 4 | 438.9 | 2.2 | 62.8 | 3.3 |
| 2 0 48 | 1.6452 | 55.84 | 2 | 426.4 | 1.0 | 61.0 | 1.5 |
| 2 0 −49 | 1.6264 | 56.54 | 2 | 450.1 | 1.1 | 64.7 | 1.7 |
| 0 2 49 | 1.6264 | 56.54 | 4 | 467.8 | 2.4 | 67.3 | 3.7 |
| 2 0 49 | 1.6264 | 56.54 | 2 | 485.0 | 1.3 | 69.8 | 2.0 |
| 2 0 −50 | 1.6079 | 57.25 | 2 | 454.4 | 1.1 | 67.4 | 1.8 |
| 0 2 50 | 1.6079 | 57.25 | 4 | 441.2 | 2.1 | 65.5 | 3.4 |
| 2 0 50 | 1.6079 | 57.25 | 2 | 427.5 | 1.0 | 63.6 | 1.6 |
| 1 1 62 | 1.5378 | 60.12 | 4 | 345.3 | 1.1 | 44.8 | 1.5 |
| 0 2 55 | 1.5193 | 60.93 | 4 | 331.9 | 1.0 | 52.9 | 2.0 |
| 1 1 −63 | 1.5181 | 60.98 | 4 | 473.1 | 2.1 | 67.5 | 3.3 |
| 1 1 63 | 1.5181 | 60.98 | 4 | 463.8 | 2.0 | 66.1 | 3.2 |
| 3 1 −21 | 1.4855 | 62.47 | 4 | 767.2 | 5.2 | 101.4 | 7.2 |
| 1 3 −21 | 1.4855 | 62.47 | 4 | 758.1 | 5.1 | 100.2 | 7.0 |
| 1 3 21 | 1.4855 | 62.47 | 4 | 748.9 | 4.9 | 99.0 | 6.8 |
| 3 1 21 | 1.4855 | 62.47 | 4 | 739.7 | 4.8 | 97.8 | 6.7 |
| 1 1 −65 | 1.4800 | 62.73 | 4 | 661.3 | 3.8 | 95.0 | 6.2 |
| 1 1 65 | 1.4800 | 62.73 | 4 | 657.5 | 3.8 | 94.7 | 6.2 |
| 3 1 −22 | 1.4793 | 62.76 | 4 | 922.1 | 7.4 | 129.3 | 11.6 |
| 1 3 −22 | 1.4793 | 62.76 | 4 | 919.3 | 7.4 | 128.7 | 11.5 |
| 1 3 22 | 1.4793 | 62.76 | 4 | 915.8 | 7.3 | 128.1 | 11.3 |
| 3 1 22 | 1.4793 | 62.76 | 4 | 911.7 | 7.2 | 127.4 | 11.2 |
| 3 1 −23 | 1.4729 | 63.07 | 4 | 920.0 | 7.3 | 133.6 | 12.2 |
| 1 3 −23 | 1.4729 | 63.07 | 4 | 941.0 | 7.6 | 136.8 | 12.8 |
| 1 3 23 | 1.4729 | 63.07 | 4 | 961.5 | 8.0 | 139.9 | 13.4 |
| 3 1 23 | 1.4729 | 63.07 | 4 | 981.6 | 8.3 | 142.9 | 14.0 |
| 3 1 −24 | 1.4663 | 63.38 | 4 | 895.4 | 6.8 | 139.8 | 13.3 |
| 1 3 −24 | 1.4663 | 63.38 | 4 | 888.6 | 6.7 | 138.9 | 13.1 |
| 1 3 24 | 1.4663 | 63.38 | 4 | 881.4 | 6.6 | 137.8 | 12.9 |
| 3 1 24 | 1.4663 | 63.38 | 4 | 873.6 | 6.5 | 136.7 | 12.7 |
| 1 1 −66 | 1.4616 | 63.61 | 4 | 709.2 | 4.2 | 102.6 | 7.1 |
| 1 1 66 | 1.4615 | 63.61 | 4 | 723.6 | 4.4 | 104.7 | 7.4 |
| 3 1 −25 | 1.4595 | 63.71 | 4 | 318.0 | 0.9 | 46.7 | 1.5 |
| 3 1 −26 | 1.4525 | 64.05 | 4 | 631.4 | 3.3 | 107.7 | 7.8 |
| 1 3 −26 | 1.4525 | 64.05 | 4 | 639.5 | 3.4 | 109.1 | 8.0 |
| 1 3 26 | 1.4525 | 64.05 | 4 | 646.6 | 3.5 | 110.3 | 8.2 |
| 3 1 26 | 1.4525 | 64.05 | 4 | 652.6 | 3.5 | 111.3 | 8.3 |
| 3 1 −27 | 1.4454 | 64.41 | 4 | 313.6 | 0.8 | 57.0 | 2.2 |
| 1 3 −27 | 1.4454 | 64.41 | 4 | 302.4 | 0.8 | 55.1 | 2.0 |
| 1 3 27 | 1.4454 | 64.41 | 4 | 291.7 | 0.7 | 53.2 | 1.9 |
| 3 1 27 | 1.4454 | 64.41 | 4 | 281.7 | 0.7 | 51.4 | 1.8 |
| 1 1 −67 | 1.4435 | 64.50 | 4 | 631.8 | 3.3 | 94.3 | 5.9 |
| 1 1 67 | 1.4435 | 64.50 | 4 | 615.7 | 3.1 | 91.7 | 5.6 |
| 3 1 −28 | 1.4381 | 64.77 | 4 | 334.4 | 0.9 | 61.3 | 2.5 |
| 1 3 −28 | 1.4381 | 64.77 | 4 | 338.2 | 0.9 | 62.2 | 2.6 |
| 1 3 28 | 1.4381 | 64.77 | 4 | 341.7 | 0.9 | 62.9 | 2.6 |
| 3 1 28 | 1.4381 | 64.77 | 4 | 344.9 | 1.0 | 63.7 | 2.7 |
| 0 2 60 | 1.4372 | 64.82 | 4 | 265.4 | 0.6 | 51.7 | 1.8 |
| 2 2 −42 | 1.4324 | 65.06 | 4 | 464.9 | 1.7 | 66.1 | 2.9 |
| 2 2 42 | 1.4324 | 65.06 | 4 | 449.8 | 1.6 | 63.9 | 2.7 |
| 1 1 −68 | 1.4259 | 65.40 | 4 | 826.7 | 5.4 | 126.7 | 10.5 |
| 1 1 68 | 1.4259 | 65.40 | 4 | 837.7 | 5.6 | 128.3 | 10.7 |
| 1 3 30 | 1.4231 | 65.54 | 4 | 246.8 | 0.5 | 47.0 | 1.4 |
| 3 1 30 | 1.4231 | 65.54 | 4 | 250.1 | 0.5 | 47.6 | 1.5 |
| 2 2 −43 | 1.4215 | 65.63 | 4 | 774.9 | 4.7 | 111.5 | 8.1 |
| 2 2 43 | 1.4215 | 65.63 | 4 | 762.2 | 4.6 | 109.7 | 7.8 |
| 2 2 −44 | 1.4106 | 66.20 | 4 | 543.0 | 2.3 | 78.1 | 3.9 |
| 2 2 44 | 1.4106 | 66.20 | 4 | 562.4 | 2.5 | 81.0 | 4.2 |
| 3 1 −32 | 1.4075 | 66.36 | 4 | 400.1 | 1.2 | 78.9 | 4.0 |
| 1 3 −32 | 1.4075 | 66.36 | 4 | 402.4 | 1.2 | 79.3 | 4.0 |
| 1 3 32 | 1.4075 | 66.36 | 4 | 404.3 | 1.3 | 79.6 | 4.0 |
| 3 1 32 | 1.4075 | 66.36 | 4 | 405.8 | 1.3 | 79.9 | 4.1 |
| 2 2 −45 | 1.3997 | 66.78 | 4 | 1183.5 | 10.7 | 173.0 | 18.9 |
| 2 2 45 | 1.3996 | 66.78 | 4 | 1190.6 | 10.8 | 173.9 | 19.1 |
| 1 1 −70 | 1.3918 | 67.21 | 4 | 789.0 | 4.7 | 120.4 | 9.1 |
| 1 1 70 | 1.3918 | 67.21 | 4 | 788.8 | 4.7 | 120.5 | 9.1 |
| 3 1 −34 | 1.3915 | 67.22 | 4 | 234.3 | 0.4 | 56.8 | 2.0 |
| 1 3 −34 | 1.3915 | 67.22 | 4 | 236.3 | 0.4 | 57.2 | 2.1 |
| 1 3 34 | 1.3915 | 67.22 | 4 | 238.0 | 0.4 | 57.6 | 2.1 |
| 3 1 34 | 1.3915 | 67.22 | 4 | 239.3 | 0.4 | 57.9 | 2.1 |
| 2 2 −46 | 1.3887 | 67.38 | 4 | 325.3 | 0.8 | 48.3 | 1.5 |
| 2 2 −48 | 1.3670 | 68.60 | 4 | 404.5 | 1.2 | 62.7 | 2.4 |
| 2 2 48 | 1.3670 | 68.60 | 4 | 382.6 | 1.1 | 59.2 | 2.1 |
| 2 2 −49 | 1.3562 | 69.22 | 4 | 404.4 | 1.2 | 62.8 | 2.4 |
| 2 2 49 | 1.3562 | 69.22 | 4 | 435.7 | 1.3 | 67.8 | 2.8 |
| 0 2 66 | 1.3472 | 69.75 | 4 | 240.4 | 0.4 | 53.4 | 1.7 |
| 2 2 −50 | 1.3454 | 69.86 | 4 | 408.6 | 1.2 | 65.5 | 2.6 |
| 2 2 50 | 1.3454 | 69.86 | 4 | 384.4 | 1.0 | 61.8 | 2.3 |

## Limits

Texture, absorption, anomalous scattering and diffuse scattering are left out.


The cell of S87 is still the learned potential's, as DFT didn't relax it, so the peaks' shifts between the two cells are no test
  of either.